# The search for the structures of Yb2Os3S8O24

The nominal charges in Yb2Os3S8O24 are Yb +2, Os +4, S +4 and O -2. A search relaxed 36271 starts, in cells of up to 37 atoms, and found 4370 distinct states, numbered from the lowest. These energies come from a learned interatomic potential, not from DFT, and are for static structures at zero pressure. They are in meV per atom above the lowest state. A structure is given by its space group, its conventional cell in Å and degrees, and one atom of each site, with its Wyckoff position and fractional coordinates. Wave vectors and meshes refer to the primitive cell that was calculated, which isn't always the one printed. An atom's neighbours are those within 1.2 times the distance of its nearest, with each distance scaled by the two atoms' covalent radii, and any within the sum of those radii.

## The course of the search

Of the states, 2 lie within 5 meV/atom of the lowest, 5 within 10, 34 within 25, 258 within 50 and 1480 within 100. After the first search, 3 more lineages each began from starts of their own, and then all were merged. Before the merger the first search ended at +48.3 meV/atom, and the others at +45.5, 0.0 and +45.1. No start reached the lowest state directly: it came from changing or reordering another, so a lower state may well exist. Within 50 meV/atom of it, starts reached 258 states, 138 of them only once and 23 twice. By the Chao1 estimate about 394 more in that range were missed.

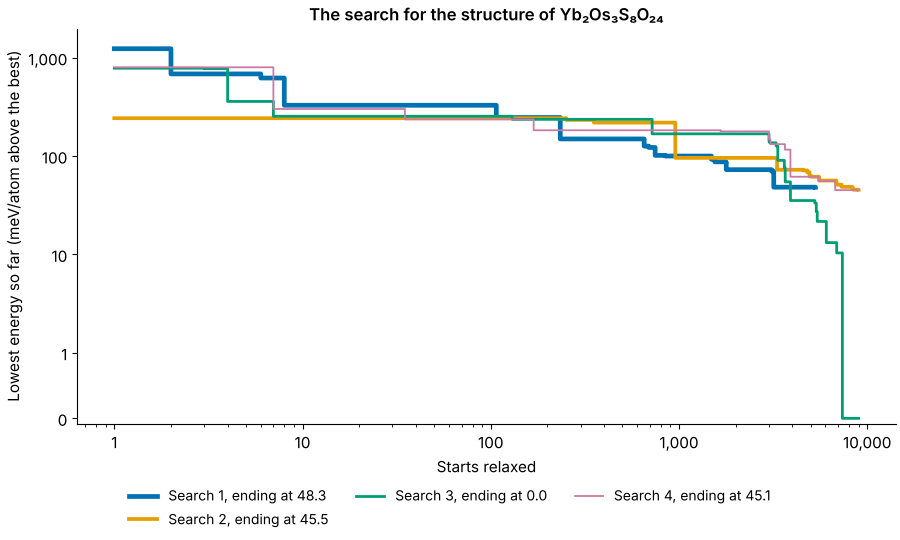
The lowest energy against the number of starts in 4 independent searches, which ended at 48.3, 45.5, 0.0 and 45.1 meV/atom above the lowest state. They were then merged, and 3,960 more starts, not shown, found nothing lower. The energy axis is linear up to 1 meV/atom and logarithmic above.

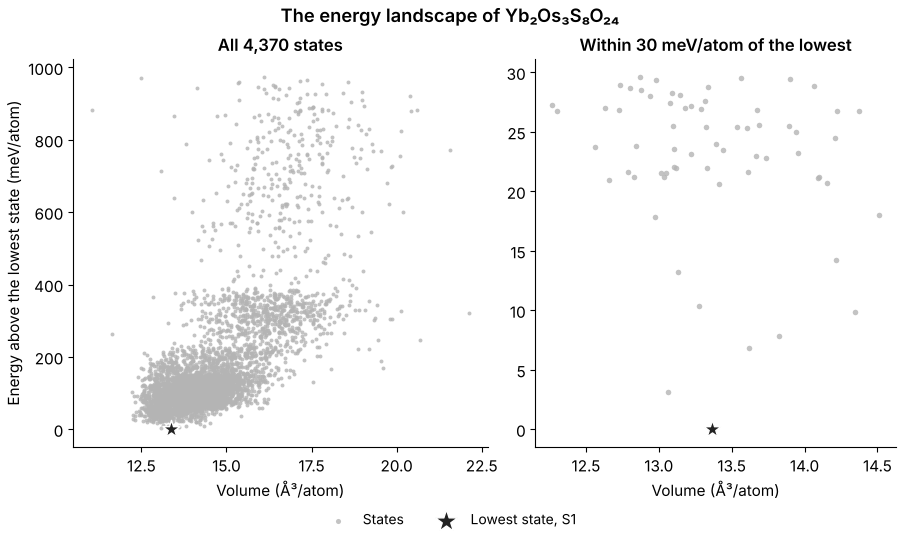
The energy and volume of the 4,370 states that the search relaxed fully, of which 65 lie within 30 meV/atom of the lowest. The lowest, S1, has space group P-1 and 13.36 Å³/atom. Only the lower starts were followed to the end, so high states are under-counted.

## The low-lying structures

S1, with 37 atoms in the cell that was calculated:
P-1; a 7.101, b 7.708, c 9.840, α 103.2, β 96.2, γ 106.5
Yb 2i 0.721 0.886 0.556
Os 1e 0.500 0.500 0.000
Os 1d 0.500 0.000 0.000
Os 1c 0.000 0.500 0.000
S 2i 0.762 0.735 0.845
S 2i 0.353 0.905 0.659
S 2i 0.882 0.714 0.260
S 2i 0.324 0.703 0.032
O 2i 0.282 0.088 0.093
O 2i 0.198 0.305 0.611
O 2i 0.487 0.928 0.356
O 2i 0.171 0.895 0.567
O 2i 0.963 0.558 0.211
O 2i 0.814 0.740 0.706
O 2i 0.958 0.108 0.712
O 2i 0.684 0.079 0.196
O 2i 0.071 0.275 0.059
O 2i 0.418 0.430 0.178
O 2i 0.724 0.714 0.150
O 2i 0.577 0.256 0.392
Yb has 7 O at 2.17–2.58 Å; Os has 4 O at 2.05–2.12 Å; S has 0 or 4 O at 1.46–1.50 Å; Os–S contacts of 2.25–2.33 Å.
Volume 13.36 Å³/atom. Energy 0.0 meV/atom.
By those neighbours, the Yb polyhedra share edges with one another and form isolated groups; no two Os share an anion; no two S share an anion. All the bonds between cations and anions together form isolated groups and a three-dimensional network.

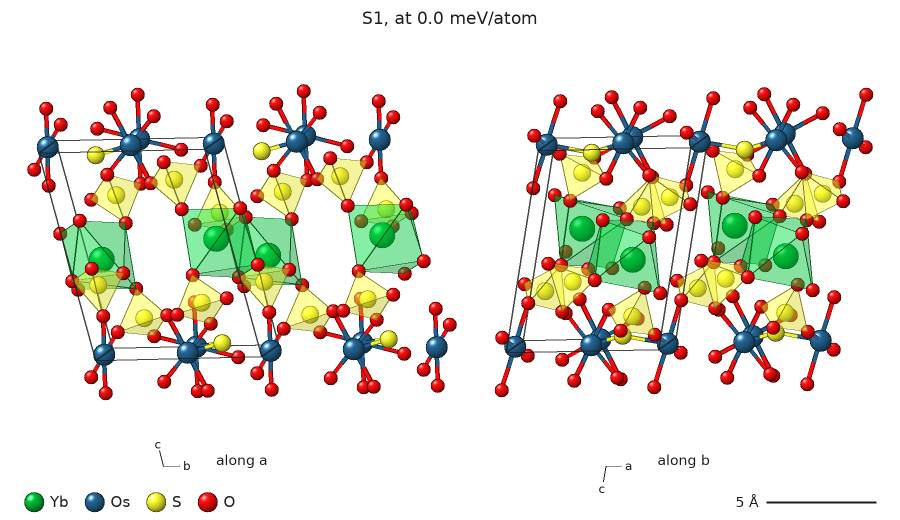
S1, at 0.0 meV/atom, seen along a (left) and along b (right), with its conventional cell outlined. Polyhedra are drawn round Yb and S where four to nine neighbours enclose it.

S2, with 37 atoms in the cell that was calculated:
P1; a 6.751, b 7.798, c 9.933, α 102.1, β 96.1, γ 106.2
Yb 0.731 0.879 0.555
Yb 0.268 0.109 0.440
Os 0.474 0.501 0.000
Os 0.503 0.007 0.003
Os 0.029 0.509 0.003
S 0.765 0.738 0.846
S 0.342 0.912 0.658
S 0.882 0.703 0.255
S 0.115 0.290 0.738
S 0.658 0.089 0.338
S 0.230 0.264 0.161
S 0.341 0.733 0.027
S 0.679 0.305 0.949
O 0.279 0.093 0.108
O 0.047 0.453 0.789
O 0.491 0.923 0.349
O 0.145 0.899 0.569
O 0.971 0.553 0.208
O 0.823 0.737 0.709
O 0.796 0.682 0.382
O 0.939 0.122 0.711
O 0.703 0.081 0.195
O 0.060 0.275 0.060
O 0.935 0.723 0.944
O 0.313 0.941 0.804
O 0.415 0.428 0.180
O 0.729 0.916 0.903
O 0.717 0.704 0.146
O 0.503 0.069 0.629
O 0.585 0.247 0.391
O 0.205 0.307 0.612
O 0.848 0.094 0.429
O 0.572 0.580 0.825
O 0.272 0.282 0.850
O 0.048 0.879 0.281
O 0.170 0.264 0.297
O 0.414 0.751 0.612
Yb has 7 O at 2.18–2.62 Å; Os has 4 O at 2.03–2.12 Å; S has 0 or 4 O at 1.45–1.50 Å; Os–S contacts of 2.18–2.35 Å.
Volume 13.06 Å³/atom. Energy +3.2 meV/atom.
By those neighbours, the Yb polyhedra share edges with one another and form isolated groups; no two Os share an anion; no two S share an anion. All the bonds between cations and anions together form isolated groups and a three-dimensional network.

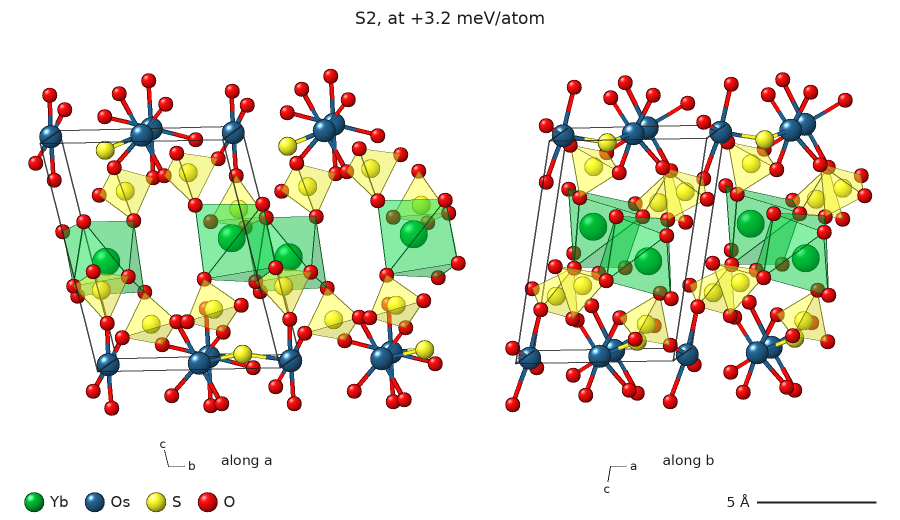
S2, at +3.2 meV/atom, seen along a (left) and along b (right), with its conventional cell outlined. Polyhedra are drawn round Yb and S where four to nine neighbours enclose it.

S3, with 37 atoms in the cell that was calculated:
P1; a 7.257, b 7.701, c 9.906, α 103.8, β 95.7, γ 107.5
Yb 0.749 0.859 0.546
Yb 0.204 0.149 0.452
Os 0.495 0.497 0.001
Os 0.497 0.998 0.001
Os 0.994 0.499 0.003
S 0.774 0.750 0.866
S 0.423 0.916 0.659
S 0.848 0.685 0.275
S 0.133 0.305 0.732
S 0.640 0.104 0.353
S 0.212 0.241 0.129
S 0.320 0.697 0.029
S 0.673 0.302 0.978
O 0.258 0.072 0.055
O 0.232 0.394 0.631
O 0.570 0.910 0.369
O 0.280 0.960 0.571
O 0.990 0.598 0.219
O 0.835 0.774 0.733
O 0.747 0.594 0.373
O 0.017 0.109 0.647
O 0.650 0.099 0.202
O 0.056 0.262 0.035
O 0.933 0.732 0.958
O 0.353 0.906 0.794
O 0.390 0.412 0.170
O 0.732 0.921 0.941
O 0.715 0.701 0.160
O 0.620 0.059 0.683
O 0.494 0.197 0.397
O 0.276 0.290 0.840
O 0.834 0.207 0.436
O 0.596 0.580 0.831
O 0.003 0.404 0.792
O 0.956 0.884 0.364
O 0.141 0.211 0.257
O 0.443 0.734 0.586
Yb has 6 or 7 O at 2.14–2.49 Å; Os has 4 O at 2.03–2.11 Å; S has 0 or 4 O at 1.45–1.50 Å; Os–S contacts of 2.24–2.35 Å.
Volume 13.62 Å³/atom. Energy +6.9 meV/atom.
By those neighbours, the Yb polyhedra share edges with one another and form isolated groups; no two Os share an anion; no two S share an anion. All the bonds between cations and anions together form isolated groups and a three-dimensional network.

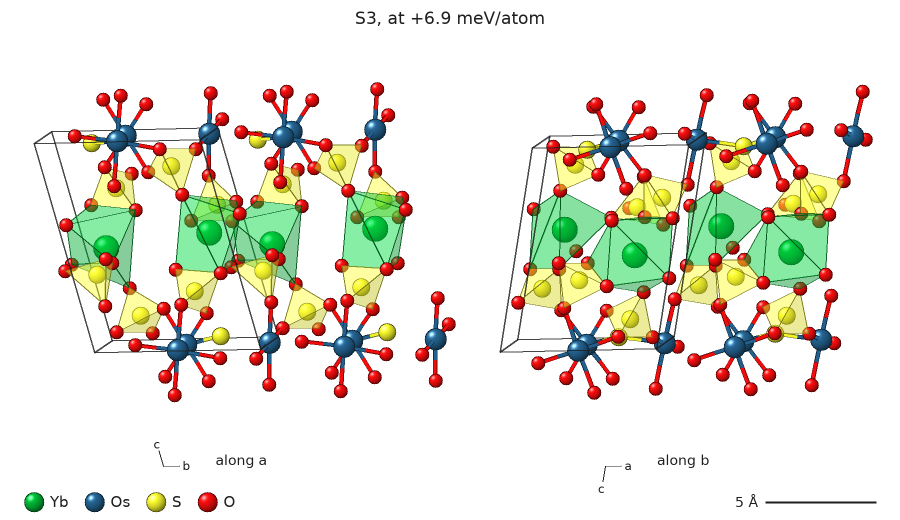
S3, at +6.9 meV/atom, seen along a (left) and along b (right), with its conventional cell outlined. Polyhedra are drawn round Yb and S where four to nine neighbours enclose it.

S4, with 37 atoms in the cell that was calculated:
P1; a 7.942, b 8.240, c 8.539, α 107.0, β 95.0, γ 103.8
Yb 0.994 0.947 0.026
Yb 0.524 0.496 0.955
Os 0.167 0.739 0.412
Os 0.572 0.041 0.464
Os 0.970 0.402 0.651
S 0.788 0.792 0.319
S 0.334 0.859 0.093
S 0.821 0.601 0.771
S 0.246 0.383 0.224
S 0.744 0.176 0.863
S 0.240 0.151 0.592
S 0.156 0.595 0.589
S 0.746 0.278 0.440
O 0.171 0.969 0.600
O 0.148 0.522 0.223
O 0.608 0.081 0.714
O 0.271 0.943 0.978
O 0.842 0.646 0.959
O 0.878 0.914 0.239
O 0.627 0.530 0.718
O 0.337 0.366 0.080
O 0.911 0.259 0.815
O 0.090 0.206 0.533
O 0.899 0.685 0.361
O 0.499 0.974 0.203
O 0.359 0.144 0.468
O 0.749 0.900 0.476
O 0.406 0.821 0.451
O 0.359 0.690 0.997
O 0.679 0.310 0.974
O 0.361 0.433 0.378
O 0.779 0.054 0.947
O 0.628 0.670 0.213
O 0.107 0.216 0.187
O 0.894 0.775 0.751
O 0.327 0.271 0.756
O 0.186 0.836 0.190
Yb has 7 O at 2.16–2.52 Å; Os has 2 to 5 O at 1.82–2.12 Å; S has 0 to 4 O at 1.42–1.53 Å; Os–S contacts of 2.12–2.30 Å.
Volume 13.82 Å³/atom. Energy +7.9 meV/atom.
By those neighbours, the Yb polyhedra share corners with one another and form isolated groups; the Os polyhedra share corners with one another and form isolated groups; no two S share an anion. All the bonds between cations and anions together form isolated groups and a three-dimensional network.

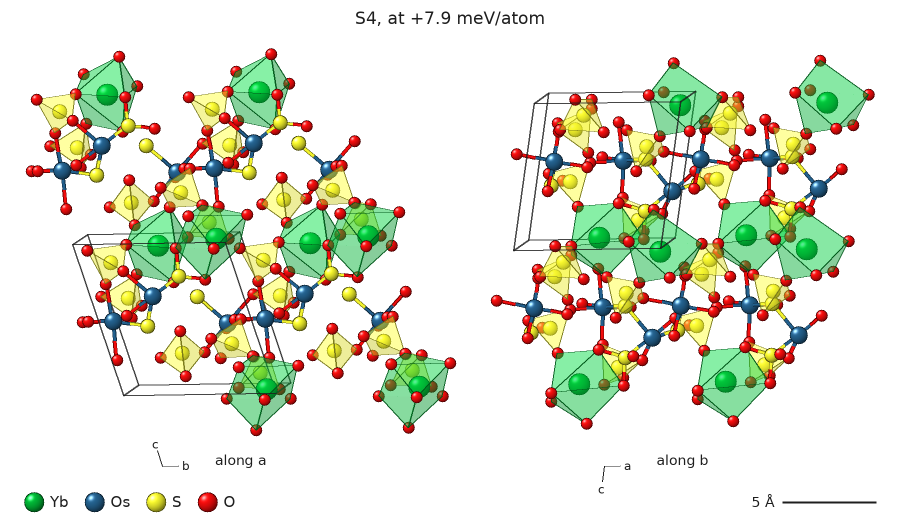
S4, at +7.9 meV/atom, seen along a (left) and along b (right), with its conventional cell outlined. Polyhedra are drawn round Yb and S where four to nine neighbours enclose it.

S5, with 37 atoms in the cell that was calculated:
P1; a 8.094, b 8.363, c 8.616, α 96.9, β 105.6, γ 105.1
Yb 0.981 0.926 0.979
Yb 0.549 0.514 0.034
Os 0.243 0.824 0.599
Os 0.006 0.388 0.527
Os 0.570 0.068 0.349
S 0.199 0.166 0.747
S 0.152 0.643 0.899
S 0.376 0.221 0.263
S 0.606 0.727 0.789
S 0.807 0.236 0.124
S 0.870 0.849 0.346
S 0.375 0.894 0.418
S 0.734 0.298 0.540
O 0.977 0.910 0.242
O 0.486 0.834 0.757
O 0.956 0.294 0.284
O 0.043 0.671 0.004
O 0.240 0.102 0.112
O 0.048 0.067 0.788
O 0.476 0.368 0.209
O 0.694 0.768 0.973
O 0.648 0.115 0.144
O 0.791 0.974 0.403
O 0.323 0.071 0.717
O 0.063 0.481 0.780
O 0.988 0.822 0.500
O 0.123 0.212 0.585
O 0.148 0.589 0.515
O 0.331 0.648 0.998
O 0.758 0.378 0.062
O 0.509 0.547 0.749
O 0.870 0.146 0.008
O 0.309 0.313 0.873
O 0.754 0.779 0.722
O 0.301 0.276 0.383
O 0.729 0.688 0.268
O 0.159 0.787 0.810
Yb has 7 O at 2.14–2.45 Å; Os has 2 to 5 O at 1.80–2.13 Å; S has 0 to 4 O at 1.43–1.51 Å; Os–S contacts of 2.12–2.29 Å.
Volume 14.35 Å³/atom. Energy +9.9 meV/atom.
By those neighbours, the Yb polyhedra share corners with one another and form isolated groups; the Os polyhedra share corners with one another and form isolated groups; no two S share an anion. All the bonds between cations and anions together form isolated groups and a three-dimensional network.

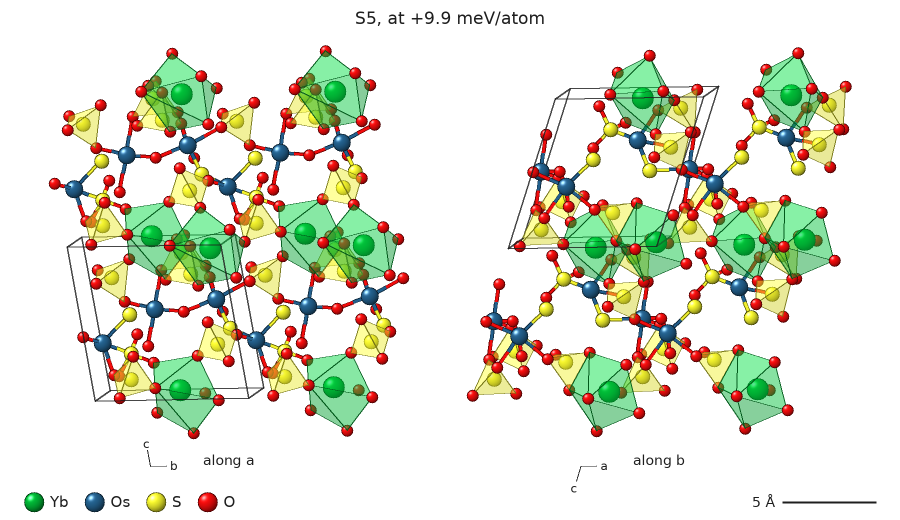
S5, at +9.9 meV/atom, seen along a (left) and along b (right), with its conventional cell outlined. Polyhedra are drawn round Yb and S where four to nine neighbours enclose it.

S6, with 37 atoms in the cell that was calculated:
P1; a 7.190, b 7.710, c 9.579, α 103.2, β 91.3, γ 107.3
Yb 0.790 0.935 0.031
Yb 0.408 0.460 0.915
Os 0.511 0.509 0.483
Os 0.512 0.006 0.488
Os 0.009 0.512 0.487
S 0.797 0.765 0.337
S 0.402 0.903 0.141
S 0.840 0.692 0.760
S 0.166 0.325 0.216
S 0.637 0.111 0.836
S 0.211 0.248 0.626
S 0.335 0.711 0.531
S 0.689 0.310 0.449
O 0.265 0.081 0.559
O 0.252 0.372 0.088
O 0.552 0.917 0.847
O 0.230 0.894 0.060
O 0.957 0.567 0.706
O 0.859 0.790 0.198
O 0.716 0.619 0.872
O 0.018 0.143 0.179
O 0.675 0.118 0.684
O 0.071 0.275 0.529
O 0.950 0.740 0.427
O 0.359 0.887 0.291
O 0.396 0.418 0.661
O 0.750 0.934 0.417
O 0.716 0.704 0.641
O 0.576 0.066 0.149
O 0.503 0.220 0.881
O 0.312 0.314 0.320
O 0.820 0.191 0.929
O 0.618 0.599 0.308
O 0.074 0.470 0.277
O 0.960 0.879 0.835
O 0.147 0.245 0.769
O 0.476 0.739 0.070
Yb has 6 or 8 O at 2.11–2.46 Å; Os has 4 O at 2.04–2.12 Å; S has 0 or 4 O at 1.42–1.54 Å; Os–S contacts of 2.25–2.35 Å.
Volume 13.27 Å³/atom. Energy +10.4 meV/atom.
By those neighbours, the Yb polyhedra share edges with one another and form isolated groups; no two Os share an anion; no two S share an anion. All the bonds between cations and anions together form isolated groups and a three-dimensional network.

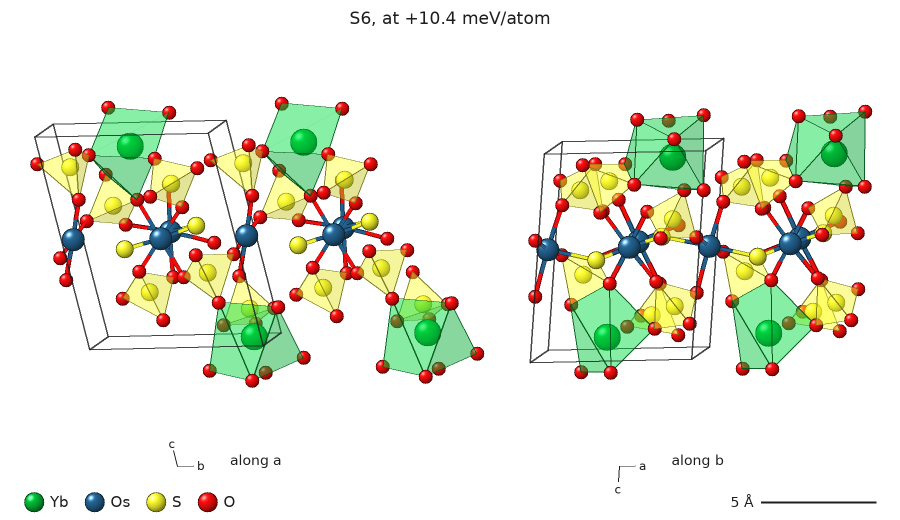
S6, at +10.4 meV/atom, seen along a (left) and along b (right), with its conventional cell outlined. Polyhedra are drawn round Yb and S where four to nine neighbours enclose it.

S7, with 37 atoms in the cell that was calculated:
P1; a 6.959, b 7.826, c 9.566, α 77.9, β 90.0, γ 72.9
Yb 0.088 0.953 0.965
Yb 0.589 0.458 0.078
Os 0.481 0.517 0.512
Os 0.487 0.006 0.518
Os 0.987 0.517 0.508
S 0.191 0.768 0.664
S 0.609 0.886 0.868
S 0.154 0.688 0.240
S 0.836 0.331 0.771
S 0.385 0.087 0.177
S 0.783 0.253 0.366
S 0.662 0.715 0.470
S 0.309 0.307 0.563
O 0.732 0.088 0.436
O 0.908 0.491 0.720
O 0.539 0.919 0.181
O 0.751 0.962 0.925
O 0.072 0.535 0.295
O 0.115 0.784 0.803
O 0.275 0.651 0.112
O 0.770 0.329 0.917
O 0.330 0.113 0.327
O 0.927 0.285 0.458
O 0.043 0.744 0.567
O 0.643 0.893 0.713
O 0.594 0.419 0.333
O 0.241 0.936 0.595
O 0.283 0.711 0.352
O 0.398 0.979 0.883
O 0.447 0.251 0.109
O 0.675 0.326 0.674
O 0.196 0.105 0.101
O 0.376 0.608 0.691
O 0.004 0.166 0.775
O 0.994 0.856 0.186
O 0.846 0.244 0.221
O 0.653 0.690 0.942
Yb has 6 or 7 O at 2.10–2.46 Å; Os has 4 O at 2.02–2.12 Å; S has 0 or 4 O at 1.43–1.53 Å; Os–S contacts of 2.24–2.34 Å.
Volume 13.13 Å³/atom. Energy +13.2 meV/atom.
By those neighbours, the Yb polyhedra share corners with one another and form isolated groups; no two Os share an anion; no two S share an anion. All the bonds between cations and anions together form isolated groups and a three-dimensional network.

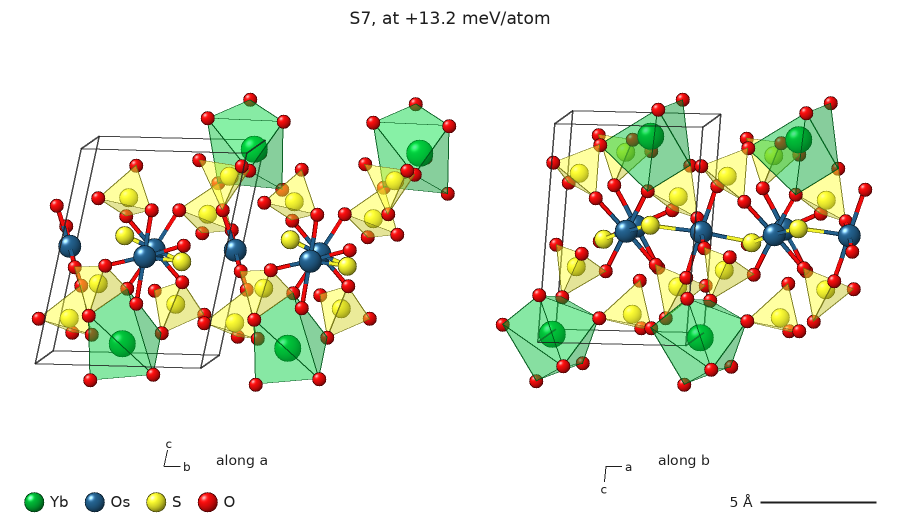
S7, at +13.2 meV/atom, seen along a (left) and along b (right), with its conventional cell outlined. Polyhedra are drawn round Yb and S where four to nine neighbours enclose it.

S8, with 37 atoms in the cell that was calculated:
P1; a 8.101, b 8.151, c 8.793, α 109.1, β 93.7, γ 104.0
Yb 0.041 0.999 0.053
Yb 0.479 0.435 0.981
Os 0.155 0.756 0.408
Os 0.578 0.038 0.469
Os 0.963 0.428 0.660
S 0.796 0.795 0.281
S 0.339 0.852 0.107
S 0.782 0.602 0.752
S 0.235 0.381 0.206
S 0.762 0.183 0.864
S 0.267 0.172 0.615
S 0.123 0.631 0.589
S 0.771 0.265 0.441
O 0.124 0.000 0.542
O 0.421 0.461 0.249
O 0.648 0.069 0.711
O 0.295 0.939 0.993
O 0.898 0.728 0.909
O 0.897 0.946 0.242
O 0.627 0.499 0.798
O 0.161 0.251 0.282
O 0.909 0.313 0.834
O 0.189 0.321 0.643
O 0.901 0.681 0.314
O 0.501 0.966 0.217
O 0.393 0.183 0.502
O 0.729 0.869 0.434
O 0.392 0.840 0.463
O 0.347 0.669 0.020
O 0.668 0.280 0.983
O 0.141 0.519 0.229
O 0.835 0.071 0.935
O 0.662 0.680 0.146
O 0.202 0.276 0.027
O 0.738 0.695 0.650
O 0.351 0.178 0.769
O 0.190 0.851 0.202
Yb has 7 O at 2.14–2.48 Å; Os has 2 or 5 O at 1.85–2.20 Å; S has 0 to 4 O at 1.43–1.51 Å; Os–S contacts of 2.13–2.29 Å.
Volume 14.21 Å³/atom. Energy +14.2 meV/atom.
By those neighbours, the Yb polyhedra share corners with one another and form isolated groups; the Os polyhedra share corners with one another and form isolated groups; no two S share an anion. All the bonds between cations and anions together form isolated groups and a three-dimensional network.

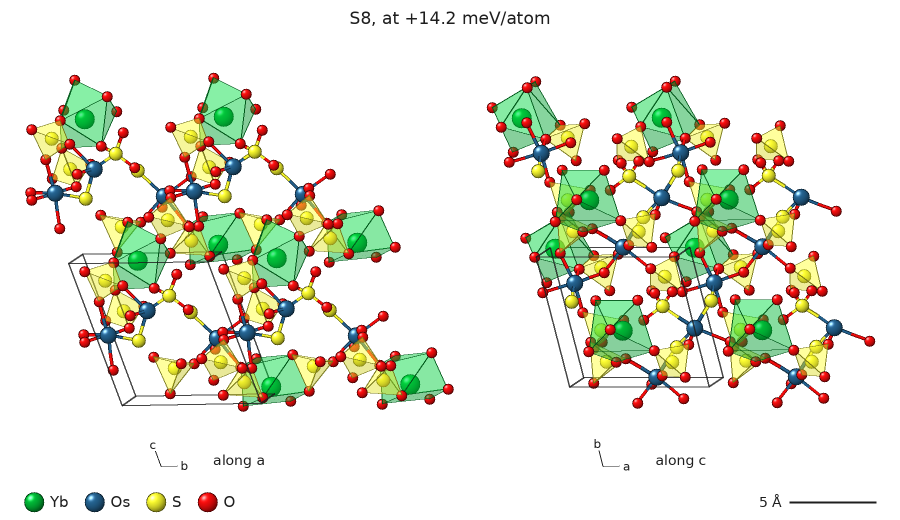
S8, at +14.2 meV/atom, seen along a (left) and along c (right), with its conventional cell outlined. Polyhedra are drawn round Yb and S where four to nine neighbours enclose it.

S9, with 37 atoms in the cell that was calculated:
P1; a 7.374, b 7.523, c 9.496, α 73.4, β 89.1, γ 72.5
Yb 0.192 0.019 0.932
Yb 0.596 0.498 0.082
Os 0.488 0.508 0.523
Os 0.494 0.005 0.505
Os 0.999 0.497 0.523
S 0.188 0.771 0.656
S 0.588 0.879 0.860
S 0.179 0.691 0.242
S 0.805 0.305 0.802
S 0.387 0.124 0.151
S 0.800 0.255 0.373
S 0.670 0.705 0.486
S 0.321 0.299 0.544
O 0.748 0.081 0.445
O 0.712 0.454 0.871
O 0.451 0.926 0.139
O 0.743 0.767 0.972
O 0.023 0.611 0.305
O 0.110 0.835 0.781
O 0.302 0.565 0.163
O 0.989 0.340 0.741
O 0.338 0.124 0.303
O 0.942 0.272 0.470
O 0.037 0.727 0.581
O 0.650 0.881 0.712
O 0.622 0.432 0.344
O 0.244 0.927 0.550
O 0.288 0.714 0.360
O 0.476 0.077 0.857
O 0.533 0.224 0.110
O 0.873 0.114 0.909
O 0.213 0.232 0.051
O 0.356 0.591 0.700
O 0.685 0.299 0.684
O 0.086 0.881 0.139
O 0.862 0.268 0.225
O 0.440 0.770 0.901
Yb has 7 or 8 O at 2.19–2.60 Å; Os has 4 O at 2.03–2.14 Å; S has 0 or 4 O at 1.45–1.54 Å; Os–S contacts of 2.23–2.33 Å.
Volume 12.97 Å³/atom. Energy +17.8 meV/atom.
By those neighbours, the Yb polyhedra share corners with one another and form isolated groups; no two Os share an anion; no two S share an anion. All the bonds between cations and anions together form isolated groups and a three-dimensional network.

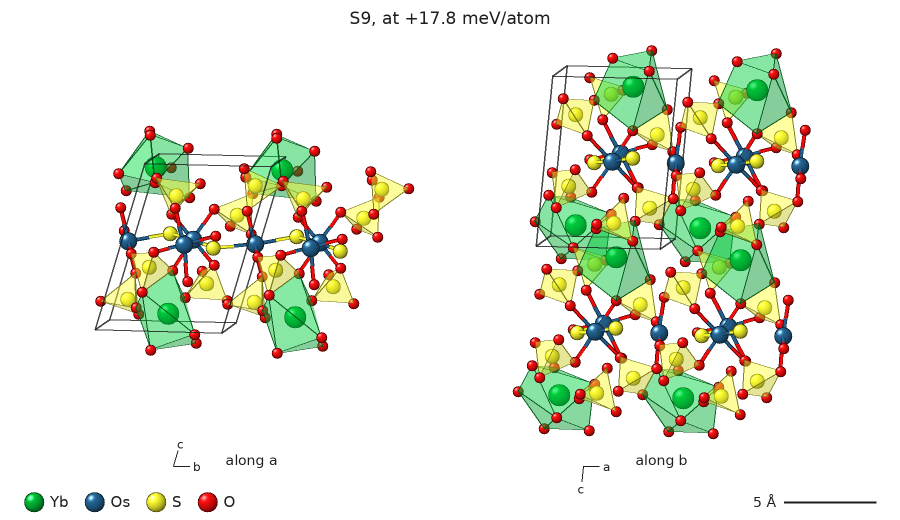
S9, at +17.8 meV/atom, seen along a (left) and along b (right), with its conventional cell outlined. Polyhedra are drawn round Yb and S where four to nine neighbours enclose it.

S10, with 37 atoms in the cell that was calculated:
P1; a 7.974, b 8.325, c 8.848, α 108.7, β 95.5, γ 101.5
Yb 0.011 0.979 0.049
Yb 0.494 0.467 0.958
Os 0.170 0.746 0.408
Os 0.570 0.036 0.465
Os 0.954 0.409 0.628
S 0.788 0.788 0.295
S 0.330 0.854 0.103
S 0.795 0.605 0.739
S 0.262 0.389 0.241
S 0.763 0.195 0.851
S 0.228 0.152 0.593
S 0.131 0.600 0.572
S 0.728 0.267 0.430
O 0.156 0.971 0.589
O 0.179 0.533 0.225
O 0.623 0.097 0.712
O 0.275 0.944 0.997
O 0.900 0.709 0.906
O 0.863 0.911 0.219
O 0.628 0.510 0.769
O 0.344 0.338 0.096
O 0.911 0.293 0.802
O 0.087 0.212 0.530
O 0.908 0.686 0.328
O 0.495 0.957 0.211
O 0.359 0.151 0.486
O 0.750 0.894 0.451
O 0.407 0.830 0.462
O 0.345 0.681 0.006
O 0.692 0.313 0.975
O 0.379 0.444 0.390
O 0.830 0.076 0.919
O 0.633 0.664 0.190
O 0.116 0.239 0.222
O 0.766 0.716 0.651
O 0.300 0.262 0.761
O 0.186 0.845 0.202
Yb has 6 O at 2.14–2.49 Å; Os has 2 to 5 O at 1.84–2.13 Å; S has 0 to 4 O at 1.42–1.52 Å; Os–S contacts of 2.12–2.29 Å.
Volume 14.51 Å³/atom. Energy +18.0 meV/atom.
By those neighbours, no two Yb share an anion; the Os polyhedra share corners with one another and form isolated groups; no two S share an anion. All the bonds between cations and anions together form isolated groups and a three-dimensional network.

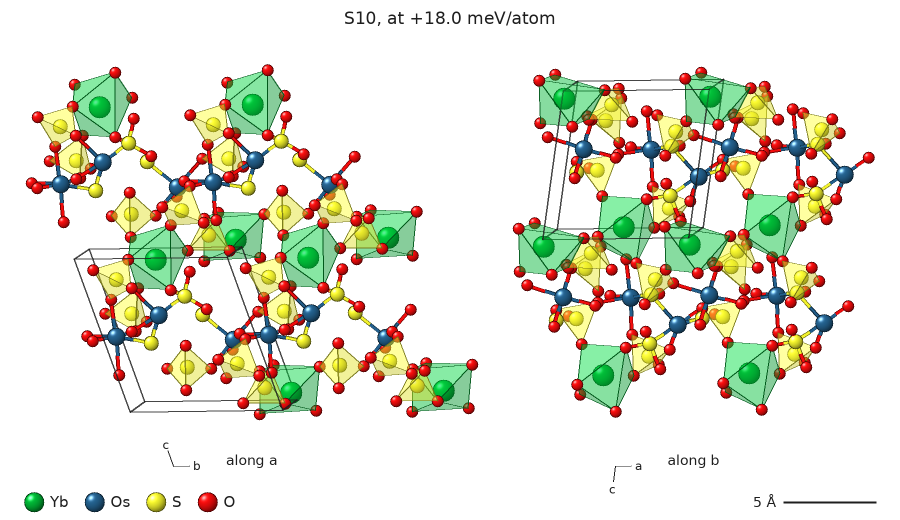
S10, at +18.0 meV/atom, seen along a (left) and along b (right), with its conventional cell outlined. Polyhedra are drawn round Yb and S where four to nine neighbours enclose it.

S11, with 37 atoms in the cell that was calculated:
P1; a 7.148, b 7.810, c 9.743, α 105.9, β 90.5, γ 107.5
Yb 0.797 0.908 0.041
Yb 0.431 0.422 0.911
Os 0.515 0.507 0.486
Os 0.506 0.001 0.488
Os 0.012 0.511 0.483
S 0.800 0.760 0.346
S 0.404 0.880 0.141
S 0.847 0.698 0.758
S 0.179 0.324 0.213
S 0.594 0.125 0.832
S 0.208 0.253 0.622
S 0.339 0.714 0.536
S 0.690 0.305 0.446
O 0.255 0.081 0.548
O 0.279 0.371 0.093
O 0.642 0.978 0.873
O 0.232 0.878 0.066
O 0.961 0.571 0.699
O 0.861 0.786 0.209
O 0.717 0.625 0.864
O 0.025 0.144 0.162
O 0.658 0.127 0.686
O 0.072 0.281 0.525
O 0.956 0.737 0.429
O 0.365 0.860 0.287
O 0.400 0.416 0.661
O 0.754 0.930 0.431
O 0.724 0.713 0.643
O 0.582 0.044 0.156
O 0.383 0.104 0.830
O 0.313 0.307 0.320
O 0.692 0.313 0.931
O 0.621 0.593 0.314
O 0.084 0.468 0.276
O 0.972 0.882 0.842
O 0.138 0.257 0.762
O 0.476 0.719 0.058
Yb has 7 O at 2.10–2.43 Å; Os has 4 O at 2.04–2.12 Å; S has 0 or 4 O at 1.42–1.54 Å; Os–S contacts of 2.24–2.35 Å.
Volume 13.41 Å³/atom. Energy +20.6 meV/atom.
By those neighbours, the Yb polyhedra share edges with one another and form isolated groups; no two Os share an anion; no two S share an anion. All the bonds between cations and anions together form isolated groups and a three-dimensional network.

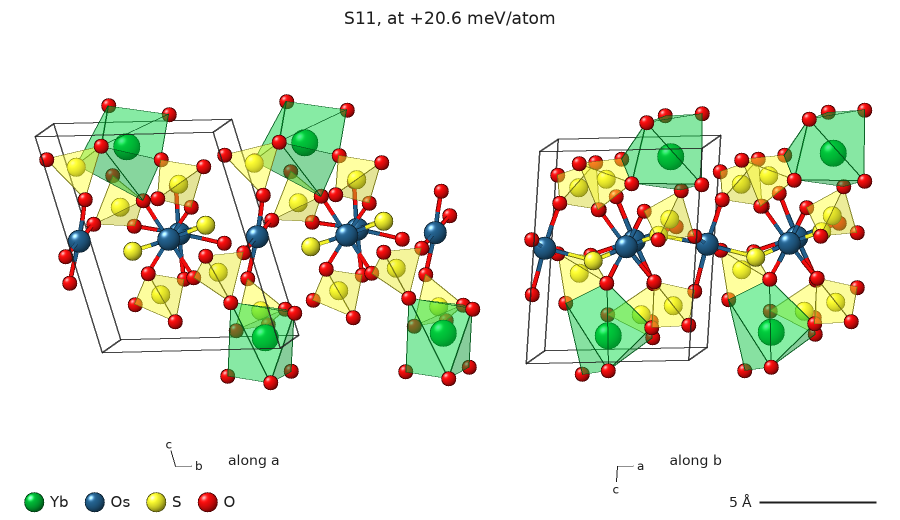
S11, at +20.6 meV/atom, seen along a (left) and along b (right), with its conventional cell outlined. Polyhedra are drawn round Yb and S where four to nine neighbours enclose it.

S12, with 37 atoms in the cell that was calculated:
P1; a 8.011, b 8.322, c 8.559, α 106.6, β 97.4, γ 102.2
Yb 0.000 0.975 0.045
Yb 0.496 0.486 0.957
Os 0.178 0.732 0.413
Os 0.579 0.028 0.467
Os 0.988 0.388 0.646
S 0.786 0.769 0.305
S 0.322 0.851 0.100
S 0.762 0.649 0.718
S 0.265 0.383 0.240
S 0.761 0.190 0.864
S 0.243 0.137 0.591
S 0.160 0.590 0.594
S 0.749 0.265 0.447
O 0.180 0.960 0.599
O 0.168 0.520 0.227
O 0.630 0.065 0.719
O 0.260 0.938 0.985
O 0.878 0.544 0.792
O 0.850 0.870 0.199
O 0.625 0.646 0.825
O 0.341 0.346 0.091
O 0.927 0.245 0.811
O 0.091 0.189 0.524
O 0.910 0.675 0.351
O 0.492 0.956 0.207
O 0.367 0.138 0.478
O 0.762 0.889 0.460
O 0.415 0.815 0.458
O 0.334 0.679 0.008
O 0.693 0.338 0.938
O 0.388 0.439 0.393
O 0.795 0.106 0.988
O 0.624 0.642 0.215
O 0.127 0.225 0.219
O 0.883 0.828 0.787
O 0.322 0.258 0.757
O 0.181 0.840 0.201
Yb has 6 O at 2.13–2.48 Å; Os has 3 to 5 O at 1.83–2.13 Å; S has 0 to 4 O at 1.42–1.59 Å; Os–S contacts of 2.13–2.23 Å.
Volume 14.15 Å³/atom. Energy +20.7 meV/atom.
By those neighbours, no two Yb share an anion; the Os polyhedra share corners with one another and form isolated groups; no two S share an anion. All the bonds between cations and anions together form isolated groups and a three-dimensional network.

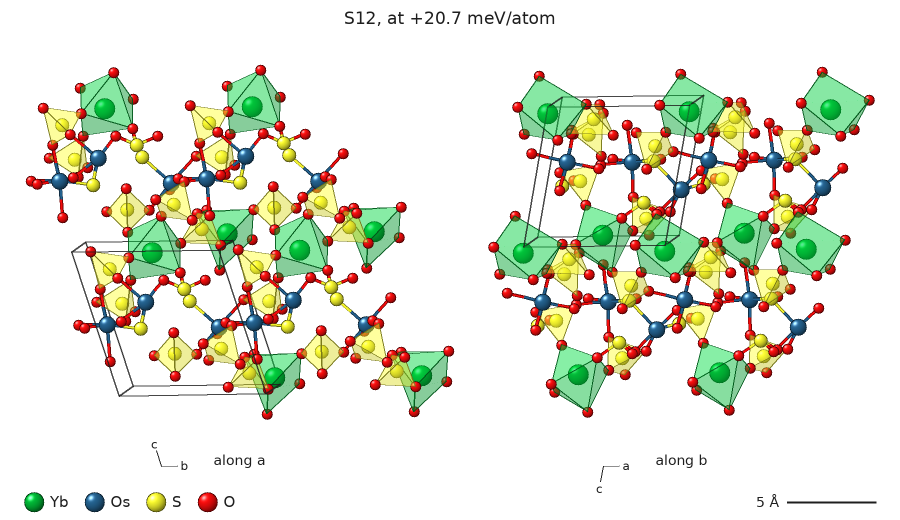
S12, at +20.7 meV/atom, seen along a (left) and along b (right), with its conventional cell outlined. Polyhedra are drawn round Yb and S where four to nine neighbours enclose it.

S13, with 37 atoms in the cell that was calculated:
P1; a 7.270, b 7.670, c 8.589, α 84.7, β 79.2, γ 89.2
Yb 0.020 0.011 0.013
Yb 0.540 0.024 0.479
Os 0.486 0.521 0.485
Os 0.501 0.506 0.977
Os 0.993 0.541 0.469
S 0.779 0.378 0.209
S 0.331 0.120 0.149
S 0.861 0.784 0.376
S 0.176 0.189 0.620
S 0.669 0.879 0.823
S 0.205 0.647 0.768
S 0.280 0.594 0.338
S 0.695 0.406 0.802
O 0.135 0.795 0.853
O 0.051 0.278 0.524
O 0.512 0.765 0.919
O 0.339 0.058 0.992
O 0.703 0.459 0.620
O 0.822 0.230 0.116
O 0.849 0.962 0.433
O 0.225 0.017 0.567
O 0.801 0.774 0.729
O 0.067 0.565 0.694
O 0.943 0.442 0.261
O 0.401 0.304 0.135
O 0.263 0.505 0.880
O 0.701 0.525 0.118
O 0.642 0.748 0.404
O 0.447 0.018 0.246
O 0.580 0.010 0.724
O 0.365 0.281 0.590
O 0.751 0.973 0.935
O 0.632 0.321 0.356
O 0.092 0.183 0.787
O 0.924 0.805 0.201
O 0.374 0.701 0.643
O 0.134 0.113 0.224
Yb has 7 O at 2.17–2.50 Å; Os has 4 or 5 O at 2.00–2.32 Å; S has 0 to 4 O at 1.42–1.59 Å; Os–S contacts of 2.05–2.24 Å.
Volume 12.66 Å³/atom. Energy +21.0 meV/atom.
By those neighbours, no two Yb share an anion; the Os polyhedra share corners with one another and form isolated groups; no two S share an anion. All the bonds between cations and anions together form isolated groups and a three-dimensional network.

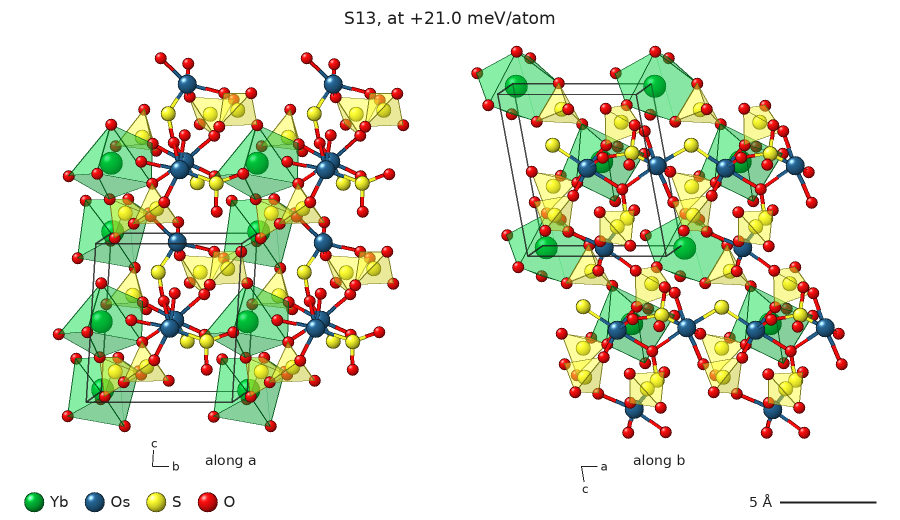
S13, at +21.0 meV/atom, seen along a (left) and along b (right), with its conventional cell outlined. Polyhedra are drawn round Yb and S where four to nine neighbours enclose it.

S14, with 37 atoms in the cell that was calculated:
P1; a 7.900, b 8.067, c 8.843, α 108.7, β 93.8, γ 99.8
Yb 0.021 0.948 0.035
Yb 0.473 0.429 0.989
Os 0.175 0.770 0.434
Os 0.589 0.045 0.471
Os 0.946 0.443 0.648
S 0.799 0.775 0.286
S 0.358 0.861 0.107
S 0.739 0.590 0.752
S 0.235 0.374 0.213
S 0.781 0.184 0.847
S 0.258 0.193 0.607
S 0.071 0.716 0.640
S 0.773 0.263 0.438
O 0.126 0.026 0.523
O 0.194 0.414 0.066
O 0.644 0.088 0.711
O 0.300 0.955 0.001
O 0.850 0.696 0.912
O 0.867 0.913 0.219
O 0.594 0.473 0.789
O 0.417 0.354 0.216
O 0.923 0.291 0.795
O 0.181 0.347 0.610
O 0.934 0.675 0.309
O 0.510 0.972 0.221
O 0.402 0.199 0.508
O 0.750 0.868 0.446
O 0.406 0.850 0.475
O 0.393 0.692 0.008
O 0.703 0.291 0.980
O 0.210 0.515 0.360
O 0.861 0.058 0.900
O 0.655 0.645 0.183
O 0.120 0.212 0.214
O 0.677 0.701 0.672
O 0.317 0.201 0.770
O 0.204 0.833 0.195
Yb has 6 or 7 O at 2.14–2.45 Å; Os has 2 to 5 O at 1.80–2.14 Å; S has 0 to 4 O at 1.43–1.52 Å; Os–S contacts of 2.16–2.28 Å.
Volume 14.09 Å³/atom. Energy +21.1 meV/atom.
By those neighbours, no two Yb share an anion; the Os polyhedra share corners with one another and form isolated groups; no two S share an anion. All the bonds between cations and anions together form isolated groups and a three-dimensional network.

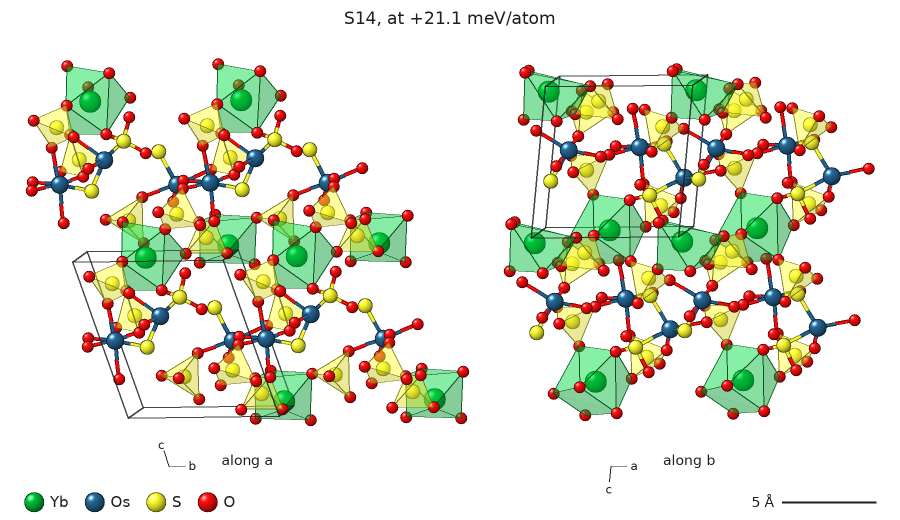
S14, at +21.1 meV/atom, seen along a (left) and along b (right), with its conventional cell outlined. Polyhedra are drawn round Yb and S where four to nine neighbours enclose it.

S15, with 37 atoms in the cell that was calculated:
P1; a 7.765, b 7.869, c 7.869, α 97.9, β 93.1, γ 93.2
Yb 0.984 0.006 0.988
Yb 0.414 0.514 0.965
Os 0.497 0.556 0.429
Os 0.533 0.055 0.462
Os 0.023 0.470 0.464
S 0.823 0.778 0.313
S 0.391 0.902 0.227
S 0.772 0.645 0.745
S 0.143 0.422 0.210
S 0.664 0.145 0.883
S 0.181 0.177 0.651
S 0.271 0.555 0.577
S 0.622 0.307 0.431
O 0.293 0.130 0.509
O 0.296 0.648 0.757
O 0.691 0.023 0.006
O 0.456 0.787 0.087
O 0.862 0.494 0.671
O 0.891 0.818 0.155
O 0.670 0.594 0.881
O 0.125 0.546 0.087
O 0.562 0.056 0.727
O 0.029 0.236 0.560
O 0.960 0.714 0.422
O 0.794 0.331 0.349
O 0.267 0.317 0.775
O 0.766 0.933 0.414
O 0.654 0.705 0.614
O 0.388 0.800 0.389
O 0.567 0.286 0.963
O 0.348 0.422 0.222
O 0.838 0.201 0.841
O 0.684 0.637 0.267
O 0.088 0.249 0.125
O 0.900 0.785 0.802
O 0.132 0.034 0.742
O 0.221 0.951 0.174
Yb has 7 O at 2.15–2.50 Å; Os has 4 O at 2.02–2.23 Å; S has 1 to 4 O at 1.44–1.59 Å; Os–S contacts of 2.11–2.26 Å.
Volume 12.83 Å³/atom. Energy +21.2 meV/atom.
By those neighbours, no two Yb share an anion; the Os polyhedra share corners with one another and form isolated groups; no two S share an anion. All the bonds between cations and anions together form a three-dimensional network.

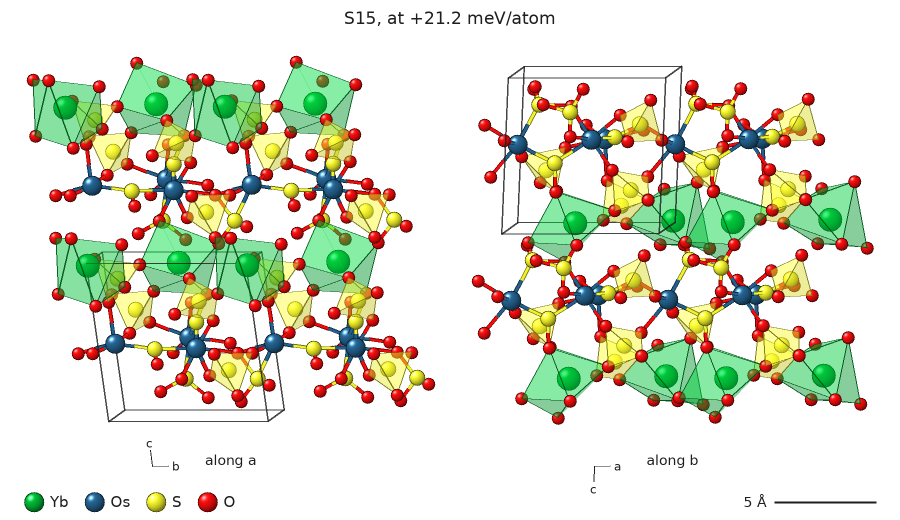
S15, at +21.2 meV/atom, seen along a (left) and along b (right), with its conventional cell outlined. Polyhedra are drawn round Yb and S where four to nine neighbours enclose it.

S16, with 37 atoms in the cell that was calculated:
P1; a 7.217, b 7.743, c 9.735, α 107.8, β 96.2, γ 107.3
Yb 0.746 0.872 0.040
Yb 0.006 0.433 0.893
Os 0.523 0.516 0.478
Os 0.526 0.022 0.503
Os 0.031 0.525 0.488
S 0.811 0.777 0.365
S 0.376 0.827 0.136
S 0.891 0.721 0.775
S 0.130 0.320 0.195
S 0.601 0.131 0.854
S 0.237 0.273 0.609
S 0.360 0.728 0.535
S 0.698 0.314 0.452
O 0.279 0.094 0.550
O 0.164 0.354 0.059
O 0.614 0.947 0.859
O 0.172 0.743 0.045
O 0.027 0.612 0.719
O 0.871 0.808 0.233
O 0.791 0.611 0.867
O 0.983 0.129 0.163
O 0.686 0.164 0.718
O 0.095 0.279 0.490
O 0.970 0.762 0.460
O 0.356 0.860 0.291
O 0.422 0.443 0.653
O 0.766 0.948 0.454
O 0.750 0.715 0.654
O 0.504 0.005 0.124
O 0.408 0.139 0.846
O 0.311 0.329 0.285
O 0.758 0.292 0.976
O 0.631 0.600 0.315
O 0.046 0.467 0.274
O 0.992 0.918 0.873
O 0.148 0.279 0.737
O 0.475 0.683 0.082
Yb has 6 or 7 O at 2.10–2.58 Å (uncounted ones from 2.55); Os has 4 O at 2.02–2.14 Å; S has 0 or 4 O at 1.41–1.57 Å; Os–S contacts of 2.26–2.33 Å.
Volume 13.04 Å³/atom. Energy +21.2 meV/atom.
By those neighbours, the Yb polyhedra share corners with one another and form isolated groups; no two Os share an anion; no two S share an anion. All the bonds between cations and anions together form isolated groups and a three-dimensional network.

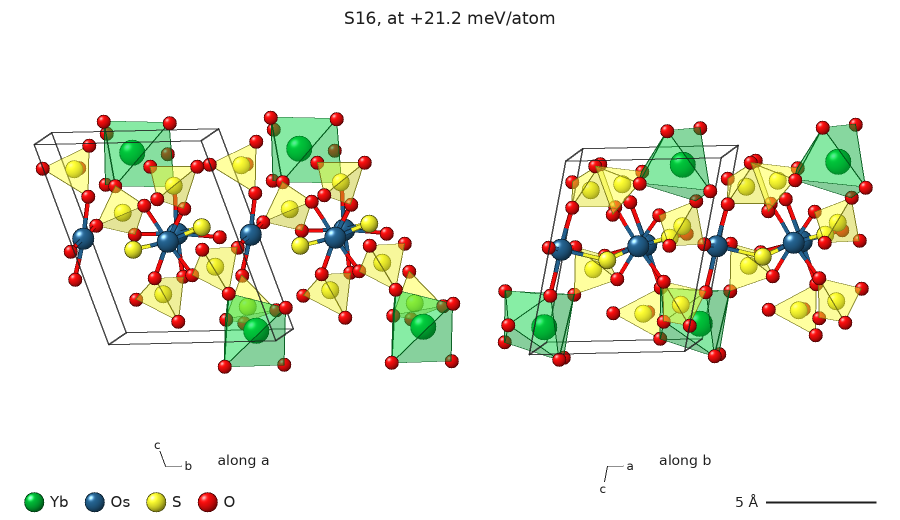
S16, at +21.2 meV/atom, seen along a (left) and along b (right), with its conventional cell outlined. Polyhedra are drawn round Yb and S where four to nine neighbours enclose it.

S17, with 37 atoms in the cell that was calculated:
P1; a 7.913, b 8.160, c 9.015, α 110.5, β 97.6, γ 101.5
Yb 0.970 0.937 0.029
Yb 0.500 0.472 0.953
Os 0.166 0.733 0.386
Os 0.570 0.051 0.459
Os 0.985 0.443 0.641
S 0.782 0.786 0.305
S 0.310 0.842 0.088
S 0.687 0.649 0.746
S 0.262 0.367 0.216
S 0.781 0.211 0.842
S 0.223 0.156 0.579
S 0.163 0.619 0.572
S 0.740 0.290 0.445
O 0.141 0.967 0.557
O 0.163 0.507 0.205
O 0.627 0.114 0.704
O 0.241 0.920 0.976
O 0.685 0.758 0.923
O 0.868 0.904 0.232
O 0.579 0.465 0.720
O 0.343 0.326 0.074
O 0.929 0.308 0.795
O 0.081 0.227 0.522
O 0.894 0.671 0.336
O 0.475 0.962 0.201
O 0.353 0.159 0.477
O 0.753 0.904 0.462
O 0.406 0.828 0.439
O 0.328 0.663 0.994
O 0.721 0.338 0.971
O 0.385 0.435 0.368
O 0.844 0.082 0.898
O 0.616 0.664 0.202
O 0.122 0.205 0.192
O 0.893 0.644 0.787
O 0.294 0.258 0.752
O 0.164 0.824 0.179
Yb has 6 or 7 O at 2.16–2.50 Å; Os has 3 to 5 O at 1.83–2.16 Å (uncounted ones from 2.24); S has 0 to 4 O at 1.42–1.63 Å; Os–S contacts of 2.12–2.24 Å.
Volume 14.10 Å³/atom. Energy +21.2 meV/atom.
By those neighbours, no two Yb share an anion; the Os polyhedra share corners with one another and form isolated groups; no two S share an anion. All the bonds between cations and anions together form isolated groups and a three-dimensional network.

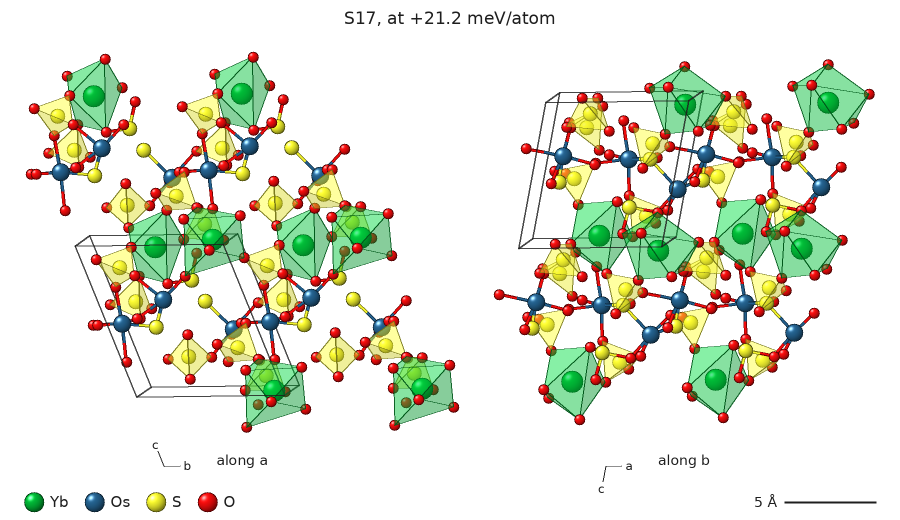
S17, at +21.2 meV/atom, seen along a (left) and along b (right), with its conventional cell outlined. Polyhedra are drawn round Yb and S where four to nine neighbours enclose it.

S18, with 37 atoms in the cell that was calculated:
P1; a 6.574, b 7.906, c 10.020, α 101.5, β 96.4, γ 106.5
Yb 0.735 0.874 0.558
Yb 0.272 0.101 0.445
Os 0.471 0.508 0.003
Os 0.508 0.005 0.008
Os 0.040 0.492 0.014
S 0.771 0.736 0.853
S 0.336 0.910 0.665
S 0.883 0.696 0.257
S 0.069 0.306 0.703
S 0.674 0.082 0.339
S 0.244 0.262 0.170
S 0.343 0.737 0.037
S 0.669 0.297 0.943
O 0.290 0.092 0.119
O 0.245 0.293 0.627
O 0.504 0.918 0.353
O 0.134 0.894 0.574
O 0.961 0.540 0.211
O 0.824 0.743 0.716
O 0.788 0.678 0.381
O 0.934 0.123 0.705
O 0.715 0.075 0.197
O 0.063 0.266 0.070
O 0.943 0.702 0.938
O 0.310 0.954 0.810
O 0.430 0.424 0.181
O 0.746 0.913 0.919
O 0.724 0.701 0.143
O 0.503 0.058 0.627
O 0.601 0.237 0.392
O 0.179 0.384 0.857
O 0.872 0.084 0.427
O 0.565 0.586 0.832
O 0.954 0.420 0.665
O 0.062 0.864 0.283
O 0.188 0.266 0.307
O 0.407 0.750 0.627
Yb has 8 O at 2.17–2.58 Å; Os has 4 O at 2.02–2.18 Å; S has 0 or 4 O at 1.42–1.55 Å; Os–S contacts of 2.18–2.30 Å.
Volume 13.01 Å³/atom. Energy +21.5 meV/atom.
By those neighbours, the Yb polyhedra share edges with one another and form chains; the Os polyhedra share corners with one another and form isolated groups; no two S share an anion. All the bonds between cations and anions together form isolated groups and a three-dimensional network.

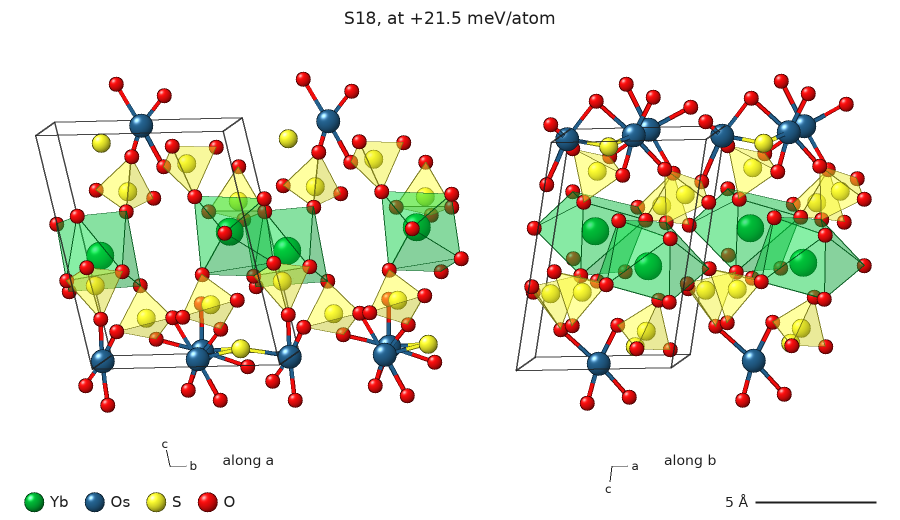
S18, at +21.5 meV/atom, seen along a (left) and along b (right), with its conventional cell outlined. Polyhedra are drawn round Yb and S where four to nine neighbours enclose it.

S19, with 37 atoms in the cell that was calculated:
P1; a 7.231, b 7.647, c 9.698, α 106.5, β 95.2, γ 107.0
Yb 0.751 0.895 0.038
Yb 0.023 0.451 0.905
Os 0.522 0.517 0.478
Os 0.519 0.019 0.497
Os 0.027 0.526 0.488
S 0.806 0.773 0.352
S 0.381 0.846 0.137
S 0.881 0.722 0.773
S 0.141 0.323 0.200
S 0.602 0.122 0.844
S 0.235 0.274 0.615
S 0.352 0.724 0.528
S 0.699 0.316 0.453
O 0.277 0.092 0.560
O 0.183 0.368 0.067
O 0.579 0.924 0.845
O 0.184 0.763 0.043
O 0.022 0.617 0.718
O 0.870 0.796 0.219
O 0.790 0.616 0.873
O 0.003 0.128 0.165
O 0.678 0.148 0.705
O 0.096 0.281 0.497
O 0.962 0.762 0.453
O 0.348 0.875 0.289
O 0.418 0.441 0.654
O 0.755 0.946 0.430
O 0.740 0.711 0.652
O 0.509 0.027 0.124
O 0.431 0.174 0.860
O 0.316 0.331 0.292
O 0.779 0.254 0.960
O 0.631 0.597 0.311
O 0.045 0.463 0.274
O 0.975 0.921 0.863
O 0.145 0.281 0.744
O 0.485 0.705 0.089
Yb has 6 or 7 O at 2.11–2.49 Å; Os has 4 O at 2.02–2.15 Å; S has 0 or 4 O at 1.41–1.54 Å; Os–S contacts of 2.25–2.34 Å.
Volume 13.05 Å³/atom. Energy +21.6 meV/atom.
By those neighbours, the Yb polyhedra share corners with one another and form isolated groups; no two Os share an anion; no two S share an anion. All the bonds between cations and anions together form isolated groups and a three-dimensional network.

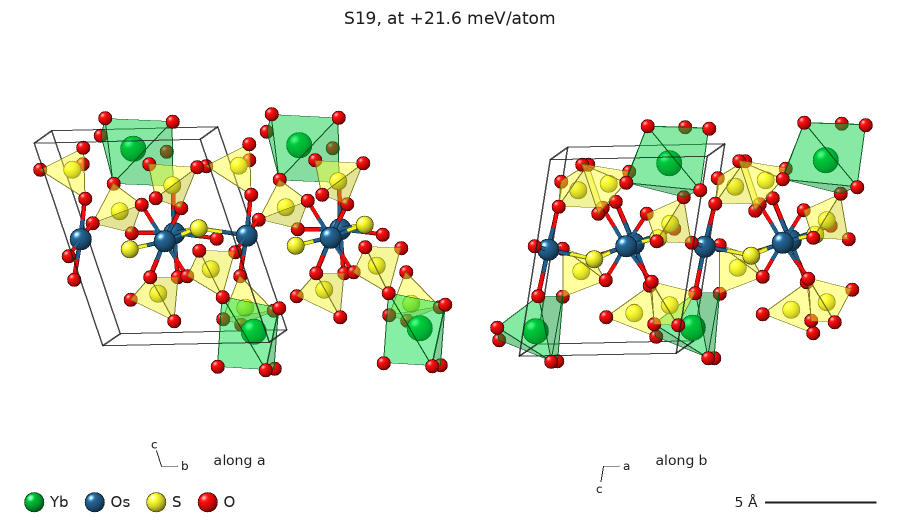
S19, at +21.6 meV/atom, seen along a (left) and along b (right), with its conventional cell outlined. Polyhedra are drawn round Yb and S where four to nine neighbours enclose it.

S20, with 37 atoms in the cell that was calculated:
P1; a 6.912, b 8.649, c 8.825, α 76.9, β 87.2, γ 78.5
Yb 0.082 0.968 0.943
Yb 0.520 0.460 0.058
Os 0.540 0.508 0.490
Os 0.503 0.039 0.496
Os 0.037 0.538 0.461
S 0.217 0.790 0.603
S 0.603 0.861 0.862
S 0.178 0.617 0.234
S 0.840 0.359 0.785
S 0.374 0.119 0.141
S 0.756 0.318 0.400
S 0.743 0.665 0.429
S 0.329 0.194 0.618
O 0.737 0.332 0.231
O 0.967 0.467 0.701
O 0.497 0.963 0.166
O 0.410 0.962 0.883
O 0.309 0.382 0.537
O 0.146 0.850 0.741
O 0.188 0.533 0.102
O 0.808 0.382 0.942
O 0.378 0.187 0.286
O 0.966 0.324 0.432
O 0.056 0.750 0.528
O 0.636 0.874 0.692
O 0.744 0.146 0.483
O 0.288 0.916 0.482
O 0.406 0.584 0.268
O 0.593 0.692 0.935
O 0.446 0.242 0.016
O 0.642 0.394 0.711
O 0.170 0.117 0.099
O 0.374 0.646 0.646
O 0.934 0.190 0.788
O 0.116 0.793 0.166
O 0.694 0.844 0.405
O 0.768 0.907 0.926
Yb has 6 O at 2.15–2.38 Å; Os has 4 or 5 O at 2.01–2.21 Å; S has 1 to 4 O at 1.42–1.60 Å; Os–S contacts of 2.06–2.25 Å.
Volume 13.61 Å³/atom. Energy +21.6 meV/atom.
By those neighbours, no two Yb share an anion; the Os polyhedra share corners with one another and form isolated groups; no two S share an anion. All the bonds between cations and anions together form a three-dimensional network.

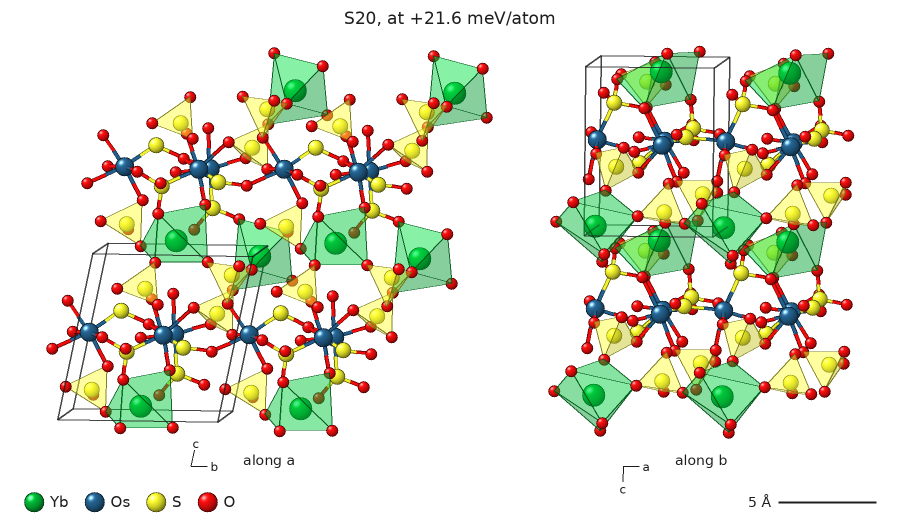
S20, at +21.6 meV/atom, seen along a (left) and along b (right), with its conventional cell outlined. Polyhedra are drawn round Yb and S where four to nine neighbours enclose it.

S21, with 37 atoms in the cell that was calculated:
P1; a 7.750, b 8.167, c 8.169, α 111.0, β 91.9, γ 99.8
Yb 0.033 0.864 0.983
Yb 0.548 0.048 0.484
Os 0.495 0.591 0.452
Os 0.427 0.494 0.894
Os 0.962 0.561 0.537
S 0.188 0.659 0.239
S 0.610 0.714 0.109
S 0.194 0.240 0.365
S 0.880 0.829 0.594
S 0.361 0.149 0.866
S 0.800 0.377 0.794
S 0.699 0.439 0.445
S 0.374 0.607 0.701
O 0.828 0.389 0.970
O 0.651 0.241 0.358
O 0.480 0.303 0.002
O 0.542 0.880 0.199
O 0.098 0.343 0.508
O 0.144 0.805 0.195
O 0.304 0.145 0.434
O 0.975 0.925 0.498
O 0.250 0.236 0.784
O 0.920 0.542 0.779
O 0.043 0.563 0.298
O 0.208 0.692 0.704
O 0.611 0.388 0.736
O 0.241 0.530 0.082
O 0.310 0.367 0.303
O 0.623 0.617 0.232
O 0.460 0.039 0.734
O 0.677 0.825 0.550
O 0.265 0.036 0.948
O 0.331 0.747 0.392
O 0.902 0.931 0.788
O 0.068 0.120 0.218
O 0.818 0.214 0.653
O 0.788 0.770 0.068
Yb has 6 or 7 O at 2.14–2.57 Å; Os has 4 O at 2.05–2.17 Å; S has 1 to 4 O at 1.41–1.59 Å; Os–S contacts of 2.09–2.28 Å.
Volume 12.79 Å³/atom. Energy +21.6 meV/atom.

S22, with 37 atoms in the cell that was calculated:
P1; a 7.693, b 7.870, c 8.474, α 98.3, β 94.2, γ 102.3
Yb 0.964 0.951 0.019
Yb 0.500 0.485 0.006
Os 0.497 0.478 0.460
Os 0.500 0.007 0.493
Os 0.041 0.527 0.485
S 0.787 0.786 0.355
S 0.309 0.864 0.109
S 0.819 0.643 0.763
S 0.170 0.358 0.169
S 0.685 0.113 0.883
S 0.316 0.313 0.594
S 0.328 0.703 0.526
S 0.640 0.269 0.449
O 0.293 0.114 0.540
O 0.086 0.492 0.249
O 0.560 0.049 0.734
O 0.284 0.980 0.993
O 0.922 0.515 0.698
O 0.821 0.884 0.225
O 0.782 0.623 0.930
O 0.185 0.372 0.003
O 0.671 0.969 0.977
O 0.126 0.328 0.570
O 0.945 0.743 0.427
O 0.433 0.966 0.250
O 0.831 0.301 0.408
O 0.714 0.889 0.482
O 0.643 0.615 0.672
O 0.387 0.718 0.042
O 0.873 0.162 0.855
O 0.367 0.393 0.234
O 0.628 0.262 0.975
O 0.649 0.618 0.289
O 0.081 0.185 0.198
O 0.926 0.820 0.767
O 0.381 0.353 0.766
O 0.129 0.799 0.155
Yb has 7 O at 2.18–2.56 Å (uncounted ones from 2.63); Os has 3 to 5 O at 1.99–2.20 Å; S has 0 to 4 O at 1.44–1.53 Å; Os–S contacts of 2.16–2.31 Å.
Volume 13.33 Å³/atom. Energy +22.0 meV/atom.

S23, with 37 atoms in the cell that was calculated:
P1; a 7.192, b 7.683, c 9.826, α 106.7, β 96.2, γ 107.2
Yb 0.939 0.532 0.568
Yb 0.267 0.136 0.457
Os 0.494 0.500 0.006
Os 0.495 0.996 0.987
Os 0.988 0.491 0.997
S 0.777 0.740 0.869
S 0.388 0.863 0.638
S 0.877 0.695 0.283
S 0.122 0.288 0.715
S 0.638 0.160 0.350
S 0.219 0.243 0.131
S 0.317 0.699 0.031
S 0.660 0.289 0.954
O 0.256 0.070 0.039
O 0.214 0.395 0.619
O 0.489 0.984 0.350
O 0.202 0.723 0.534
O 0.973 0.557 0.209
O 0.860 0.731 0.739
O 0.816 0.638 0.405
O 0.027 0.088 0.625
O 0.648 0.157 0.200
O 0.053 0.262 0.044
O 0.923 0.734 0.983
O 0.334 0.857 0.783
O 0.399 0.417 0.173
O 0.738 0.923 0.926
O 0.711 0.699 0.185
O 0.409 0.057 0.629
O 0.576 0.322 0.436
O 0.266 0.300 0.837
O 0.844 0.212 0.428
O 0.591 0.573 0.830
O 0.980 0.391 0.768
O 0.023 0.889 0.332
O 0.172 0.214 0.265
O 0.559 0.811 0.616
Yb has 6 or 7 O at 2.10–2.58 Å (uncounted ones from 2.54); Os has 4 O at 2.01–2.15 Å; S has 0 or 4 O at 1.41–1.53 Å; Os–S contacts of 2.25–2.36 Å.
Volume 13.12 Å³/atom. Energy +22.0 meV/atom.

The lowest state's formation energy from the elements is -1.508 eV per atom. It lies at +106.7 meV/atom against the lowest mixture of the competing phases that were tried.
